# The electronic properties of each polymorph of Cs8Sr2Mn2HgPb3Br24

The nominal charges in Cs8Sr2Mn2HgPb3Br24 are Cs +1, Sr +2, Mn +2, Hg +2, Pb +2 and Br -1. A search with a learned interatomic potential found its low states, of which a few were chosen to stand for the rest. The states were relaxed in DFT (VASP 6.6.1, r²SCAN+rVV10, PAW, a cutoff of 600 eV, no spin-orbit coupling and no U), keeping their symmetry. They were picked by the potential's energies, as the lowest states of the close polymorphs and of some unlike ones, with samples of the orderings, so some low states are left out. The relaxations used a coarser k-mesh than the final energies and bands. Spins started parallel, so other magnetic orders weren't tried here. A structure is given by its space group, its conventional cell in Å and degrees, and one atom of each site, with its Wyckoff position and fractional coordinates. Wave vectors and meshes refer to the primitive cell that was calculated, which isn't always the one printed. An atom's neighbours are those within 1.2 times the distance of its nearest, with each distance scaled by the two atoms' covalent radii, and any within the sum of those radii.

The states, with their space group (at a looser tolerance than in the listed structures), their energy in meV per atom above the lowest in DFT and in the learned potential, their volume in Å³/atom, and their r²SCAN+rVV10 gap in eV:
F1-1 (one ordering of polymorph F3), P1: 0.0, 0.0, 35.53, 2.01, spin-polarised
F3-1 (one ordering of polymorph F3), P1: +0.1, +0.1, 35.55, 2.02, spin-polarised
F3-21 (an ordering of polymorph F3), P1: +0.5, +0.5, 35.42, 2.33, spin-polarised
F3-105 (an ordering of polymorph F3), P1: +0.6, +0.9, 35.57, 2.02, spin-polarised
F3-199 (an ordering of polymorph F3), P1: +0.7, +1.6, 35.41, 2.26, spin-polarised
F1-15 (an ordering of polymorph F3), P1: +1.2, +0.9, 35.60, 2.04, spin-polarised
F1-SQS (a special quasirandom structure of polymorph F3), P1: +1.7, +2.3, 35.40, 2.32, spin-polarised
F1-61 (an ordering of polymorph F3), P1: +2.4, +2.8, 35.42, 2.25, spin-polarised
F2-1 (one ordering of polymorph F2), P-1: +2.5, +5.8, 36.62, 1.52, spin-polarised
F1-91 (an ordering of polymorph F3), P1: +5.2, +4.5, 35.70, 2.35, spin-polarised
F2-6 (an ordering of polymorph F2), P1: +5.3, +8.0, 36.62, 1.70, spin-polarised
F2-60 (an ordering of polymorph F2), P1: +6.3, +9.4, 36.63, 1.73, spin-polarised
F2-24 (an ordering of polymorph F2), P1: +6.8, +8.5, 36.81, 1.98, spin-polarised
S242 (an ordered state), P1: +7.7, +9.8, 36.48, 1.33, spin-polarised
S228 (an ordered state), P1: +11.1, +9.2, 36.12, 2.00, spin-polarised
S467 (an ordered state of polymorph F2), R3: +11.3, +15.7, 36.92, 1.25, spin-polarised
S295 (an ordered state), P1: +11.9, +11.8, 36.27, 2.43, spin-polarised
S381 (an ordered state), P1: +12.0, +14.1, 37.29, 1.97, spin-polarised
S369 (an ordered state), Pm: +12.2, +13.9, 37.21, 2.23, spin-polarised
S446 (an ordered state), P1: +12.7, +15.2, 36.75, 1.57, spin-polarised
S513 (an ordered state), P1: +15.8, +16.7, 36.02, 2.14, spin-polarised
S594 (an ordered state), P1: +16.5, +18.5, 37.08, 1.70, spin-polarised
S839 (an ordered state), P1: +20.6, +23.7, 37.34, 1.59, spin-polarised
S754 (an ordered state), Cm: +20.6, +22.2, 37.23, 1.56, spin-polarised
S1112 (an ordered state of polymorph F2), Cm: +24.2, +29.2, 37.70, 1.50, spin-polarised
S1108 (an ordered state of polymorph F2), Imm2: +24.9, +29.1, 37.57, 1.53, spin-polarised

The polymorphs in DFT, with the static energy of the lowest state calculated for each, in meV per atom above the lowest of all and then against the competing mixture:
F3: 0.0, +18.4
F2: +2.5, +20.8
S242: +7.7, +26.1
S228: +11.1, +29.4
S295: +11.9, +30.3
S381: +12.0, +30.3
S369: +12.2, +30.6
S446: +12.7, +31.1
S513: +15.8, +34.2
S594: +16.5, +34.9
S839: +20.6, +39.0
S754: +20.6, +39.0
In static DFT Cs8Sr2Mn2HgPb3Br24 lies 18.4 meV/atom above CsPbBr3, CsSr2Br5, Cs2HgBr4 and CsMnBr3, which are DFT's lowest mixture of the solids that the potential put in a mixture at any temperature. With the potential's free energies shifted by DFT, the lowest polymorph with DFT and its free energy above the products in meV per atom are F3 at +17.6 at 100 K, F2 at +10.7 at 300 K, F2 at +7.9 at 450 K, F2 at +5.2 at 600 K and F2 at +2.0 at 900 K. On that basis, at 100 and 300 K Cs8Sr2Mn2HgPb3Br24 is unstable, and would split into Cs2HgBr4, CsMnBr3, CsPbBr3 and CsSr2Br5; at 450 and 600 K it is unstable, and would split into Cs4Pb3Br10, CsHgBr3, CsMnBr3 and CsSr2Br5; at 900 K it is within 5 meV/atom of Cs4Pb3Br10, CsMnBr3, CsSrBr3 and HgBr2 gas, which is taken as too close to call.

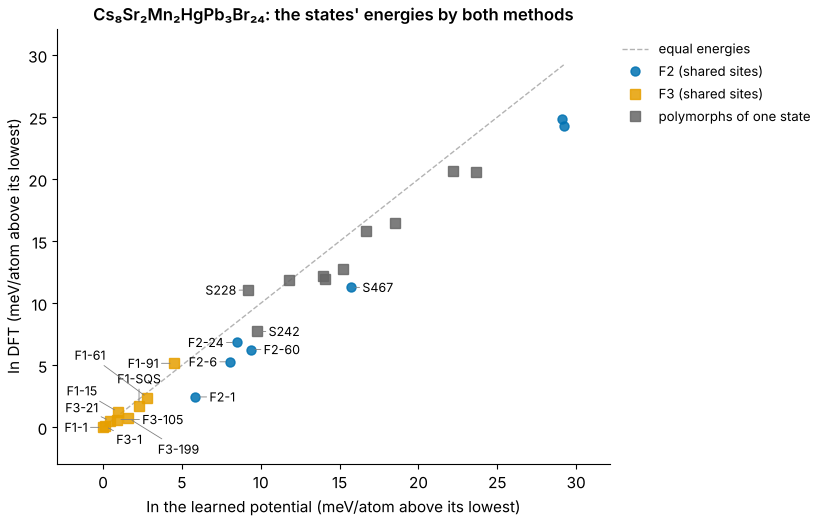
The static energies of the 26 states relaxed in r²SCAN+rVV10 against the learned potential's, by polymorph. Both put F1-1 lowest. After a common shift the two differ by 1.7 meV/atom, as a root mean square.

## Each polymorph's properties

Each polymorph has its own properties, averaged over its own orderings and no others. An ordering's share is the potential's, for all the orderings that it stands for, times the Boltzmann factor of what DFT changes in the energy of its cell. Where one ordering's DFT energy is rough, its polymorph keeps the potential's shares, and DFT moves no weight. An error of 1 meV per atom in a large cell is several kT, so DFT's shares can fall on one ordering by chance, and the average under the potential's own shares follows in brackets. The spread is that over the orderings. The polymorphs' properties are for static structures, with no thermal expansion and no shift of the gap by vibrations.

Polymorph F3 at 100 K: F3-199 40%, F3-105 21%, F3-1 20%, F3-21 19%. That is 3.6 effective orderings, and DFT moved 47% of the weight.
volume: 35.47 Å³/atom, spread 0.07 (35.49)
r²SCAN+rVV10 gap: 2.174 eV, spread 0.132 (2.166)
r²SCAN+rVV10 direct gap: 2.245 eV, spread 0.082 (2.249)
net moment: 0.250 μB/atom
mean inverse hole mass: 0.09 per electron mass, spread 0.01 (0.08)
mean inverse electron mass: 0.43 per electron mass, spread 0.12 (0.42)

Polymorph F3 at 200 K: F3-199 52%, F3-105 24%, F3-21 17%, F3-1 7.7%. That is 2.8 effective orderings, and DFT moved 37% of the weight.
volume: 35.46 Å³/atom, spread 0.07 (35.48)
r²SCAN+rVV10 gap: 2.195 eV, spread 0.122 (2.177)
r²SCAN+rVV10 direct gap: 2.256 eV, spread 0.075 (2.254)
net moment: 0.250 μB/atom
mean inverse hole mass: 0.09 per electron mass, spread 0.02 (0.08)
mean inverse electron mass: 0.41 per electron mass, spread 0.11 (0.41)

Polymorph F3 at 300 K: F3-199 58%, F3-105 23%, F3-21 14%, F3-1 4.9%. That is 2.4 effective orderings, and DFT moved 29% of the weight.
volume: 35.45 Å³/atom, spread 0.07 (35.47)
r²SCAN+rVV10 gap: 2.203 eV, spread 0.116 (2.183)
r²SCAN+rVV10 direct gap: 2.260 eV, spread 0.070 (2.254)
net moment: 0.250 μB/atom
mean inverse hole mass: 0.09 per electron mass, spread 0.02 (0.09)
mean inverse electron mass: 0.41 per electron mass, spread 0.10 (0.41)

Polymorph F3 at 450 K: F3-199 65%, F3-105 20%, F3-21 12%, F3-1 3.4%. That is 2.1 effective orderings, and DFT moved 19% of the weight.
volume: 35.45 Å³/atom, spread 0.07 (35.46)
r²SCAN+rVV10 gap: 2.211 eV, spread 0.109 (2.195)
r²SCAN+rVV10 direct gap: 2.264 eV, spread 0.065 (2.258)
net moment: 0.250 μB/atom
mean inverse hole mass: 0.10 per electron mass, spread 0.02 (0.09)
mean inverse electron mass: 0.41 per electron mass, spread 0.09 (0.41)

Polymorph F3 at 600 K: F3-199 69%, F3-105 18%, F3-21 10%, F3-1 2.7%. That is 1.9 effective orderings, and DFT moved 14% of the weight.
volume: 35.44 Å³/atom, spread 0.06 (35.46)
r²SCAN+rVV10 gap: 2.216 eV, spread 0.104 (2.203)
r²SCAN+rVV10 direct gap: 2.266 eV, spread 0.062 (2.261)
net moment: 0.250 μB/atom
mean inverse hole mass: 0.10 per electron mass, spread 0.02 (0.09)
mean inverse electron mass: 0.40 per electron mass, spread 0.09 (0.41)

Polymorph F3 at 750 K: F3-199 71%, F3-105 17%, F3-21 9.3%, F3-1 2.3%. That is 1.8 effective orderings, and DFT moved 10% of the weight.
volume: 35.44 Å³/atom, spread 0.06 (35.45)
r²SCAN+rVV10 gap: 2.219 eV, spread 0.100 (2.209)
r²SCAN+rVV10 direct gap: 2.268 eV, spread 0.060 (2.264)
net moment: 0.250 μB/atom
mean inverse hole mass: 0.10 per electron mass, spread 0.01 (0.10)
mean inverse electron mass: 0.40 per electron mass, spread 0.08 (0.41)

Polymorph F3 at 900 K: F3-199 73%, F3-105 16%, F3-21 8.6%, F3-1 2.1%. That is 1.8 effective orderings, and DFT moved 8.2% of the weight.
volume: 35.44 Å³/atom, spread 0.06 (35.45)
r²SCAN+rVV10 gap: 2.222 eV, spread 0.098 (2.213)
r²SCAN+rVV10 direct gap: 2.269 eV, spread 0.058 (2.266)
net moment: 0.250 μB/atom
mean inverse hole mass: 0.10 per electron mass, spread 0.01 (0.10)
mean inverse electron mass: 0.40 per electron mass, spread 0.08 (0.40)

Polymorph F3 at 1050 K: F3-199 75%, F3-105 15%, F3-21 8.1%, F3-1 1.9%. That is 1.7 effective orderings, and DFT moved 6.8% of the weight.
volume: 35.44 Å³/atom, spread 0.06 (35.44)
r²SCAN+rVV10 gap: 2.224 eV, spread 0.096 (2.217)
r²SCAN+rVV10 direct gap: 2.270 eV, spread 0.057 (2.267)
net moment: 0.250 μB/atom
mean inverse hole mass: 0.10 per electron mass, spread 0.01 (0.10)
mean inverse electron mass: 0.40 per electron mass, spread 0.08 (0.40)

Polymorph F3 at 1200 K: F3-199 76%, F3-105 15%, F3-21 7.8%, F3-1 1.8%. That is 1.7 effective orderings, and DFT moved 5.7% of the weight.
volume: 35.44 Å³/atom, spread 0.06 (35.44)
r²SCAN+rVV10 gap: 2.225 eV, spread 0.094 (2.219)
r²SCAN+rVV10 direct gap: 2.271 eV, spread 0.056 (2.268)
net moment: 0.250 μB/atom
mean inverse hole mass: 0.10 per electron mass, spread 0.01 (0.10)
mean inverse electron mass: 0.40 per electron mass, spread 0.08 (0.40)

Polymorph F3 at 1500 K: F3-199 77%, F3-105 14%, F3-21 7.2%, F3-1 1.6%. That is 1.6 effective orderings, and DFT moved 4.3% of the weight.
volume: 35.44 Å³/atom, spread 0.06 (35.44)
r²SCAN+rVV10 gap: 2.228 eV, spread 0.091 (2.223)
r²SCAN+rVV10 direct gap: 2.272 eV, spread 0.054 (2.270)
net moment: 0.250 μB/atom
mean inverse hole mass: 0.10 per electron mass, spread 0.01 (0.10)
mean inverse electron mass: 0.40 per electron mass, spread 0.07 (0.40)

Polymorph F3 at 1800 K: F3-199 78%, F3-105 13%, F3-21 6.8%, F3-1 1.5%. That is 1.6 effective orderings, and DFT moved 3.4% of the weight.
volume: 35.43 Å³/atom, spread 0.06 (35.44)
r²SCAN+rVV10 gap: 2.229 eV, spread 0.089 (2.225)
r²SCAN+rVV10 direct gap: 2.273 eV, spread 0.053 (2.271)
net moment: 0.250 μB/atom
mean inverse hole mass: 0.10 per electron mass, spread 0.01 (0.10)
mean inverse electron mass: 0.40 per electron mass, spread 0.07 (0.40)

Polymorph F2 at 100 K: F2-1 100%. That is 1.0 effective orderings, and DFT moved 0.6% of the weight.
volume: 36.62 Å³/atom, spread 0.00 (36.62)
r²SCAN+rVV10 gap: 1.517 eV, spread 0.003 (1.518)
r²SCAN+rVV10 direct gap: 1.781 eV, spread 0.001 (1.781)
net moment: 0.250 μB/atom
mean inverse hole mass: 1.38 per electron mass, spread 0.02 (1.37)
mean inverse electron mass: 1.90 per electron mass, spread 0.02 (1.90)

Polymorph F2 at 200 K: F2-1 94%, F2-6 4.5%, F2-60 1.1%. That is 1.1 effective orderings, and DFT moved 19% of the weight.
volume: 36.62 Å³/atom, spread 0.01 (36.64)
r²SCAN+rVV10 gap: 1.528 eV, spread 0.046 (1.582)
r²SCAN+rVV10 direct gap: 1.780 eV, spread 0.015 (1.796)
net moment: 0.250 μB/atom
mean inverse hole mass: 1.32 per electron mass, spread 0.23 (1.12)
mean inverse electron mass: 1.85 per electron mass, spread 0.22 (1.65)

Polymorph F2 at 300 K: F2-1 65%, F2-6 18%, F2-60 15%, F2-24 3.0%. That is 2.1 effective orderings, and DFT moved 31% of the weight.
volume: 36.63 Å³/atom, spread 0.03 (36.67)
r²SCAN+rVV10 gap: 1.594 eV, spread 0.113 (1.707)
r²SCAN+rVV10 direct gap: 1.786 eV, spread 0.055 (1.849)
net moment: 0.250 μB/atom
mean inverse hole mass: 1.03 per electron mass, spread 0.48 (0.71)
mean inverse electron mass: 1.55 per electron mass, spread 0.48 (1.20)

Polymorph F2 at 450 K: F2-60 42%, F2-1 24%, F2-6 23%, F2-24 11%. That is 3.4 effective orderings, and DFT moved 24% of the weight.
volume: 36.64 Å³/atom, spread 0.06 (36.69)
r²SCAN+rVV10 gap: 1.697 eV, spread 0.130 (1.782)
r²SCAN+rVV10 direct gap: 1.813 eV, spread 0.098 (1.883)
net moment: 0.250 μB/atom
mean inverse hole mass: 0.64 per electron mass, spread 0.43 (0.48)
mean inverse electron mass: 1.10 per electron mass, spread 0.48 (0.92)

Polymorph F2 at 600 K, from its state S1112 alone, its lowest in free energy:
volume: 37.70 Å³/atom
r²SCAN+rVV10 gap: 1.502 eV
r²SCAN+rVV10 direct gap: 1.684 eV
net moment: 0.250 μB/atom
mean inverse hole mass: 1.65 per electron mass
mean inverse electron mass: 1.40 per electron mass

Polymorph F2 at 750 K, from its state S1112 alone, its lowest in free energy:
volume: 37.70 Å³/atom
r²SCAN+rVV10 gap: 1.502 eV
r²SCAN+rVV10 direct gap: 1.684 eV
net moment: 0.250 μB/atom
mean inverse hole mass: 1.65 per electron mass
mean inverse electron mass: 1.40 per electron mass

Polymorph F2 at 900 K, from its state S1112 alone, its lowest in free energy:
volume: 37.70 Å³/atom
r²SCAN+rVV10 gap: 1.502 eV
r²SCAN+rVV10 direct gap: 1.684 eV
net moment: 0.250 μB/atom
mean inverse hole mass: 1.65 per electron mass
mean inverse electron mass: 1.40 per electron mass

Polymorph F2 at 1050 K, from its state S1112 alone, its lowest in free energy:
volume: 37.70 Å³/atom
r²SCAN+rVV10 gap: 1.502 eV
r²SCAN+rVV10 direct gap: 1.684 eV
net moment: 0.250 μB/atom
mean inverse hole mass: 1.65 per electron mass
mean inverse electron mass: 1.40 per electron mass

Polymorph F2 at 1200 K, from its state S1112 alone, its lowest in free energy:
volume: 37.70 Å³/atom
r²SCAN+rVV10 gap: 1.502 eV
r²SCAN+rVV10 direct gap: 1.684 eV
net moment: 0.250 μB/atom
mean inverse hole mass: 1.65 per electron mass
mean inverse electron mass: 1.40 per electron mass

Polymorph F2 at 1500 K, from its state S1112 alone, its lowest in free energy:
volume: 37.70 Å³/atom
r²SCAN+rVV10 gap: 1.502 eV
r²SCAN+rVV10 direct gap: 1.684 eV
net moment: 0.250 μB/atom
mean inverse hole mass: 1.65 per electron mass
mean inverse electron mass: 1.40 per electron mass

Polymorph F2 at 1800 K, from its state S1112 alone, its lowest in free energy:
volume: 37.70 Å³/atom
r²SCAN+rVV10 gap: 1.502 eV
r²SCAN+rVV10 direct gap: 1.684 eV
net moment: 0.250 μB/atom
mean inverse hole mass: 1.65 per electron mass
mean inverse electron mass: 1.40 per electron mass

Polymorph S242, which is taken as one ordered structure:
volume: 36.48 Å³/atom
r²SCAN+rVV10 gap: 1.333 eV
r²SCAN+rVV10 direct gap: 1.667 eV
net moment: 0.250 μB/atom
mean inverse hole mass: 1.96 per electron mass
mean inverse electron mass: 1.71 per electron mass

Polymorph S228, which is taken as one ordered structure:
volume: 36.12 Å³/atom
r²SCAN+rVV10 gap: 1.995 eV
r²SCAN+rVV10 direct gap: 2.059 eV
net moment: 0.250 μB/atom
mean inverse hole mass: 0.06 per electron mass
mean inverse electron mass: 0.35 per electron mass

Polymorph S295, which is taken as one ordered structure:
volume: 36.27 Å³/atom
r²SCAN+rVV10 gap: 2.432 eV
r²SCAN+rVV10 direct gap: 2.486 eV
net moment: 0.250 μB/atom
mean inverse hole mass: 0.05 per electron mass
mean inverse electron mass: 0.25 per electron mass

Polymorph S381, which is taken as one ordered structure:
volume: 37.29 Å³/atom
r²SCAN+rVV10 gap: 1.972 eV
r²SCAN+rVV10 direct gap: 1.976 eV
net moment: 0.250 μB/atom
mean inverse hole mass: 0.50 per electron mass
mean inverse electron mass: 0.49 per electron mass

Polymorph S369, which is taken as one ordered structure:
volume: 37.21 Å³/atom
r²SCAN+rVV10 gap: 2.229 eV
r²SCAN+rVV10 direct gap: 2.253 eV
net moment: 0.250 μB/atom
mean inverse hole mass: 0.21 per electron mass
mean inverse electron mass: 0.40 per electron mass

Polymorph S446, which is taken as one ordered structure:
volume: 36.75 Å³/atom
r²SCAN+rVV10 gap: 1.570 eV
r²SCAN+rVV10 direct gap: 1.823 eV
net moment: 0.250 μB/atom
mean inverse hole mass: 1.53 per electron mass
mean inverse electron mass: 1.07 per electron mass

Polymorph S513, which is taken as one ordered structure:
volume: 36.02 Å³/atom
r²SCAN+rVV10 gap: 2.139 eV
r²SCAN+rVV10 direct gap: 2.196 eV
net moment: 0.250 μB/atom
mean inverse hole mass: 0.21 per electron mass
mean inverse electron mass: 0.98 per electron mass

Polymorph S594, which is taken as one ordered structure:
volume: 37.08 Å³/atom
r²SCAN+rVV10 gap: 1.697 eV
r²SCAN+rVV10 direct gap: 1.794 eV
net moment: 0.250 μB/atom
mean inverse hole mass: 0.80 per electron mass
mean inverse electron mass: 0.05 per electron mass

Polymorph S839, which is taken as one ordered structure:
volume: 37.34 Å³/atom
r²SCAN+rVV10 gap: 1.593 eV
r²SCAN+rVV10 direct gap: 1.706 eV
net moment: 0.250 μB/atom
mean inverse hole mass: 1.63 per electron mass
mean inverse electron mass: 0.29 per electron mass

Polymorph S754, which is taken as one ordered structure:
volume: 37.23 Å³/atom
r²SCAN+rVV10 gap: 1.565 eV
r²SCAN+rVV10 direct gap: 1.665 eV
net moment: 0.250 μB/atom
mean inverse hole mass: 1.25 per electron mass
mean inverse electron mass: 0.62 per electron mass

The average r²SCAN+rVV10 gap of polymorph F2 at 300 K, as each ordering's share times its value:
F2-1: 0.6452 × 1.517 = 0.9789
F2-6: 0.1792 × 1.697 = 0.3041
F2-60: 0.1458 × 1.729 = 0.2521
F2-24: 0.0298 × 1.978 = 0.0589
The sum is 1.5940 over shares of 1.0000, which gives 1.594 eV.

The average r²SCAN+rVV10 gap of polymorph F3 at 300 K, as each ordering's share times its value:
F3-199: 0.5836 × 2.260 = 1.3189
F3-105: 0.2263 × 2.019 = 0.4570
F3-21: 0.1408 × 2.328 = 0.3278
F3-1: 0.0493 × 2.016 = 0.0994
The sum is 2.2031 over shares of 1.0000, which gives 2.203 eV.

The average r²SCAN+rVV10 gap of polymorph F3 at 900 K, as each ordering's share times its value:
F3-199: 0.7311 × 2.260 = 1.6523
F3-105: 0.1616 × 2.019 = 0.3263
F3-21: 0.0864 × 2.328 = 0.2012
F3-1: 0.0209 × 2.016 = 0.0420
The sum is 2.2218 over shares of 1.0000, which gives 2.222 eV.

The mean density of states of polymorph F2 at 300 K, per eV and atom, every 0.2 eV from -8 eV, with each ordering's valence top or Fermi level at 0:
0.14 0.34 3.05 2.98 0.14 0.06 0.11 0.28 0.46 0.30 0.03 0.00 0.00 0.02 0.10 0.12 0.02 0.01 0.10 0.19 0.26 0.31 0.45 0.57 1.08 1.00 0.64 0.86 1.31 1.44 1.57 1.91 2.25 2.03 1.61 0.53 0.26 0.29 0.17 0.10 0.06 0.00 0.00 0.00 0.00 0.00 0.00 0.01 0.08 0.12 0.04 0.01 0.00 0.00 0.01 0.15 0.61 0.42 0.25 0.27 0.40 0.55 0.34 0.17 0.21 0.22 0.35 0.71 0.94 0.96 0.95

The mean density of states of polymorph F2 at 900 K, per eV and atom, every 0.2 eV from -8 eV, with each ordering's valence top or Fermi level at 0:
1.21 4.38 0.89 0.07 0.00 0.00 0.03 0.30 0.42 0.47 0.02 0.00 0.00 0.01 0.12 0.11 0.02 0.06 0.12 0.20 0.32 0.56 0.68 0.72 0.82 0.80 0.97 1.27 1.41 1.53 1.73 2.16 2.18 1.39 1.04 0.38 0.18 0.17 0.18 0.09 0.03 0.00 0.00 0.00 0.00 0.00 0.00 0.03 0.11 0.03 0.03 0.05 0.00 0.00 0.06 0.33 0.67 0.32 0.25 0.31 0.36 0.30 0.22 0.31 0.31 0.49 0.80 0.81 0.81 1.18 1.18

The mean density of states of polymorph F3 at 300 K, per eV and atom, every 0.2 eV from -8 eV, with each ordering's valence top or Fermi level at 0:
0.00 0.08 0.47 1.54 2.55 1.93 0.22 0.02 0.09 0.28 0.37 0.40 0.04 0.00 0.00 0.00 0.00 0.06 0.17 0.02 0.03 0.15 0.19 0.52 0.88 0.97 0.93 0.92 0.99 1.20 1.48 1.78 1.93 2.11 1.82 1.35 0.72 0.42 0.27 0.21 0.13 0.01 0.00 0.00 0.00 0.00 0.00 0.00 0.00 0.00 0.02 0.08 0.13 0.02 0.01 0.02 0.07 0.38 0.64 0.34 0.41 0.65 0.54 0.40 0.24 0.18 0.22 0.46 0.61 0.66 0.63

The mean density of states of polymorph F3 at 900 K, per eV and atom, every 0.2 eV from -8 eV, with each ordering's valence top or Fermi level at 0:
0.00 0.05 0.39 1.43 2.54 2.14 0.23 0.02 0.07 0.25 0.37 0.46 0.05 0.00 0.00 0.00 0.00 0.05 0.18 0.02 0.02 0.15 0.17 0.49 0.87 0.97 0.91 0.91 0.98 1.16 1.44 1.75 1.91 2.15 1.88 1.40 0.74 0.45 0.29 0.21 0.13 0.01 0.00 0.00 0.00 0.00 0.00 0.00 0.00 0.00 0.01 0.07 0.14 0.02 0.00 0.01 0.07 0.37 0.65 0.31 0.40 0.64 0.55 0.43 0.24 0.17 0.19 0.42 0.63 0.69 0.61

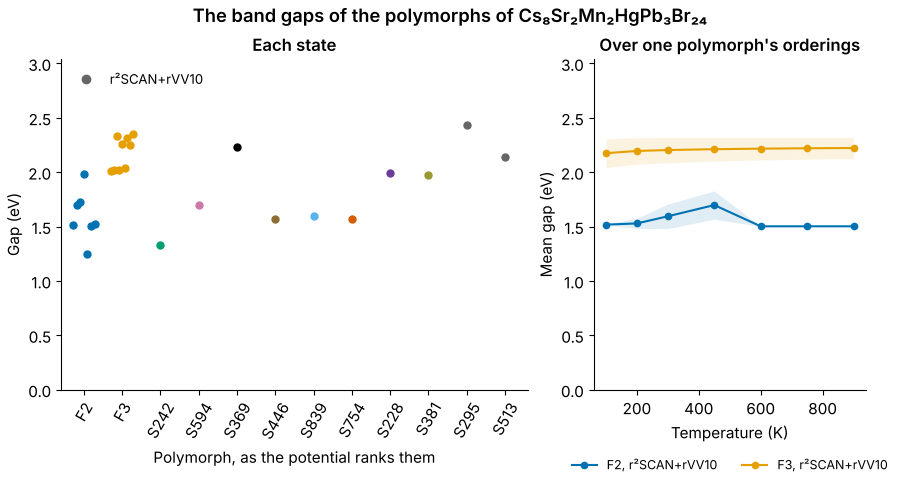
Left, the gaps of each polymorph's states that have DFT; in r²SCAN+rVV10 F2 has 1.25 to 1.98 eV. Right, each polymorph with shared sites averaged over its own static orderings alone, with their spread shaded. In r²SCAN+rVV10 F2 has 1.59 eV at 300 K and 1.50 at 900 K; F3 has 2.20 eV at 300 K and 2.22 at 900 K. At some temperatures one state alone stands for F2.

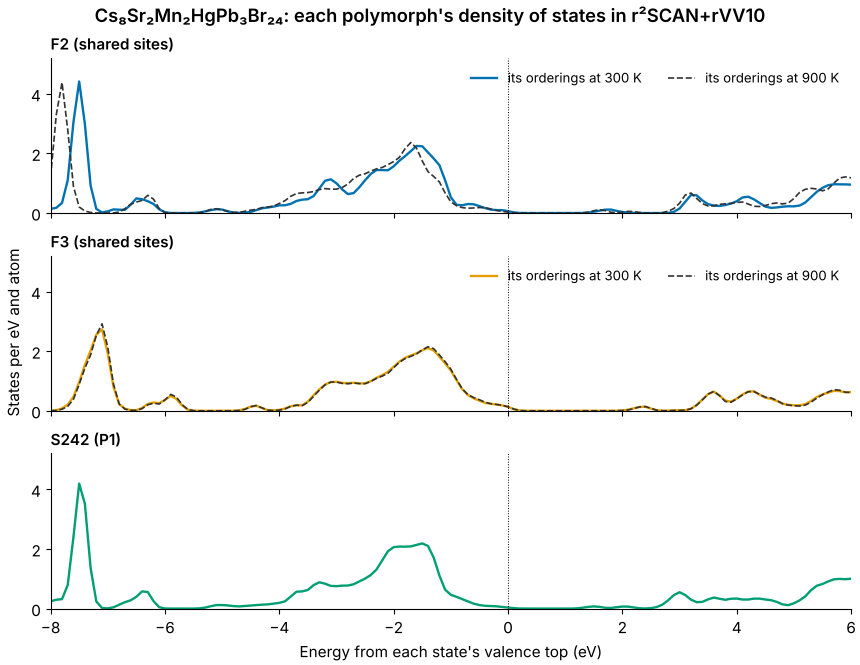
The density of states of F2, F3 and S242, the lowest 3 polymorphs in the potential at 300 K that have DFT. F2 and F3 are each averaged over its own static orderings, as weighted at 300 and 900 K. At some temperatures one state alone stands for F2. Each state's valence top is put at 0, and each is smeared by 0.1 eV.
